# Growing a film: the amorphous limit and substrates: Dy5Al2N3F12, polymorph S1

The nominal charges in Dy5Al2N3F12 are Dy +3, Al +3, N -3 and F -1.

Five copies of S1, of 132 atoms each, were melted in the learned potential at 3200 K, which is superheated and no melting point, and held there for 8 ps. Each liquid was relaxed as it stood, and also cooled from 2400 to 640 K at 55 K/ps and then relaxed.

To melt it, the crystal was expanded and heated in steps. The slowest element's mean square displacement in each step, as the median of the five, and then in each held liquid over its second half:
```
1200 K  0.34 Å²
1600 K  0.34 Å²
2000 K  0.80 Å²
2500 K  1.83 Å²
3200 K  4.09 Å²
in the liquids: 10.7 6.3 9.2 7.7 6.5 Å²
```

Energies in meV/atom at 0 K. Strongest Bragg peak (S1 has 0.30; above 0.5 not counted as a glass, a test that a recrystallised sample would pass here). Share of the nominal anions bonded to another one.
```
melt  quench   E - E(S1)  V/V(S1)  Bragg peak  paired anions
   1  at once     +117.3     1.04        0.11           0.00
   2  at once     +101.3     1.07        0.13           0.00
   3  at once      +86.3     1.03        0.15           0.00
   4  at once     +129.0     1.09        0.14           0.02
   5  at once     +125.3     1.06        0.14           0.02
   1  cooled       +82.4     1.04        0.14           0.00
   2  cooled       +57.6     1.03        0.12           0.00
   3  cooled       +57.2     1.04        0.12           0.00
   4  cooled       +64.4     1.02        0.12           0.02  not fully relaxed
   5  cooled       +55.2     1.03        0.12           0.00
at once: 5 glasses, lowest +86.3, mean +111.8, standard deviation 17.8
cooled: 5 glasses, lowest +55.2, mean +63.4, standard deviation 11.2
```

The samples are small and were cooled in picoseconds, so a real amorphous film would lie lower, and the limit is an upper bound. The standard deviation is between melts, and leaves out the error of the potential. Only lattices were compared, with nothing calculated of the interface or of reactions at it. Matches in large cells often arise by chance.

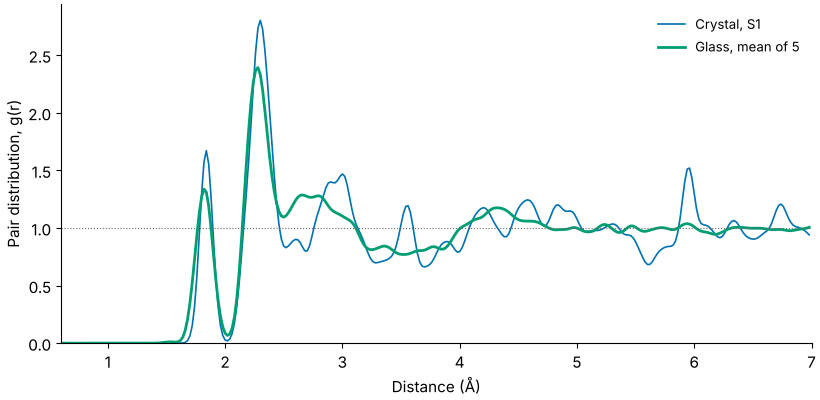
The pair distribution of all atoms in S1 and in the cooled glasses, broadened by 0.05 Å.

Each close polymorph's matches follow. Planes are indexed in the conventional cell on the first line, and a positive strain stretches the film.

```
S1: P1, a b c 5.924 7.816 13.298, angles 73.1 87.2 81.1, from DFT
substrate  face        film plane  cells, film:substrate  area (Å²)  film's strains (%)
MgO        (1 1 1)     (0 0 1)                       1:6       45.5  +1.55 -1.96
Au         (1 1 1)     (0 1 2)                      1:14      102.1  +2.20 -2.20
substrates that match: 2 of 29
```

```
S2: P1, a b c 5.560 7.791 13.910, angles 75.2 89.1 86.3, from DFT
substrate  face        film plane  cells, film:substrate  area (Å²)  film's strains (%)
LiF        (0 0 1)     (0 1 1)                      1:10       79.1  +1.67 -0.76
Pt         (1 1 1)     (0 1 1)                      1:12       80.2  +2.73 -0.40
GaP        (1 1 1)     (1 0 0)                       1:8      102.5  +0.17 -2.37
Si         (1 1 1)     (1 0 0)                       1:8      102.3  +0.09 -2.45
CaF2       (1 1 1)     (1 0 0)                       1:8      101.5  -0.31 -2.84
substrates that match: 5 of 29
```

```
S4: P1, a b c 5.442 7.764 13.866, angles 81.4 88.9 84.6, from DFT
substrate  face        film plane  cells, film:substrate  area (Å²)  film's strains (%)
MgO        (1 1 1)     (0 0 1)                      2:11       83.5  +2.13 -2.84
Pt         (1 1 1)     (0 1 -1)                     1:14       93.6  +2.60 -0.53
LiF        (0 0 1)     (1 0 0)                      1:14      110.7  +2.66 +1.31
substrates that match: 3 of 29
```

```
S6: P1, a b c 5.578 7.652 13.816, angles 94.9 92.5 93.0, from DFT
substrate  face        film plane  cells, film:substrate  area (Å²)  film's strains (%)
GaP        (0 0 1)     (0 1 1)                       1:6       88.8  -0.06 -2.63
KTaO3      (1 1 0)     (0 1 1)                       1:4       89.7  +1.06 -2.68
Si         (0 0 1)     (0 1 1)                       1:6       88.6  -0.14 -2.71
SrTiO3     (0 0 1)     (0 1 1)                       1:6       91.1  +1.27 -1.34
ZnO        (0 0 0 1)   (0 1 1)                      1:10       90.4  +0.53 -1.40
NaCl       (0 0 1)     (0 1 1)                       1:6       92.4  +2.00 -0.62
substrates that match: 9 of 29, the first 6 shown
```

```
S8: P1, a b c 5.532 7.806 13.580, angles 81.2 88.3 83.6, from DFT
substrate  face        film plane  cells, film:substrate  area (Å²)  film's strains (%)
Pt         (1 1 1)     (0 1 1)                      1:12       80.2  +1.48 -2.08
substrates that match: 1 of 29
```

```
S5: P1, a b c 5.493 7.470 14.484, angles 98.2 91.1 93.0, from DFT
substrate  face        film plane  cells, film:substrate  area (Å²)  film's strains (%)
Pt         (1 1 1)     (0 1 0)                      1:12       80.2  +1.61 -0.79
GaP        (1 1 0)     (0 1 -1)                      1:4       83.7  +2.07 -2.49
Si         (1 1 0)     (0 1 -1)                      1:4       83.5  +1.98 -2.57
MgO        (0 0 1)     (0 0 1)                       2:9       78.9  -0.91 -2.87
CaF2       (1 1 0)     (0 1 -1)                      1:4       82.9  +1.58 -2.96
BaF2       (1 1 0)     (1 0 0)                       1:4      107.5  +1.94 -1.49
substrates that match: 11 of 29, the first 6 shown
```

```
S3: P1, a b c 5.359 7.768 14.731, angles 101.4 90.1 90.2, from DFT
substrate  face        film plane  cells, film:substrate  area (Å²)  film's strains (%)
Si         (1 1 0)     (0 0 1)                       1:2       41.8  +1.43 -1.07
CaF2       (1 1 0)     (0 0 1)                       1:2       41.4  +1.02 -1.47
GaP        (1 1 0)     (0 0 1)                       1:2       41.8  +1.51 -0.99
SrTiO3     (1 1 0)     (0 0 1)                       1:2       43.0  +2.86 +0.33
AlN        (0 0 0 1)   (0 0 1)                      2:10       83.3  +0.31 -0.25
SiC        (0 0 0 1)   (0 1 -1)                     1:10       81.8  +0.88 -0.67
substrates that match: 9 of 29, the first 6 shown
```

```
S7: P1, a b c 5.217 6.570 8.623, angles 85.4 87.1 85.1, from DFT
substrate  face        film plane  cells, film:substrate  area (Å²)  film's strains (%)
MgO        (1 1 1)     (0 0 1)                       2:9       68.3  +2.97 -2.87
KBr        (0 0 1)     (0 1 1)                       2:5      106.8  -0.19 -1.50
Au         (1 1 1)     (0 1 1)                      2:15      109.3  +1.61 -0.96
CdTe       (0 0 1)     (0 1 1)                       2:5      106.4  -0.40 -1.70
MgF2       (0 0 1)     (0 1 1)                       2:5      105.6  -0.78 -2.08
TiO2       (0 0 1)     (0 1 1)                       2:5      105.0  -1.05 -2.34
substrates that match: 7 of 29, the first 6 shown
```

```
S21: P1, a b c 5.314 7.829 14.836, angles 81.8 88.2 88.5, from DFT
substrate  face        film plane  cells, film:substrate  area (Å²)  film's strains (%)
CaF2       (1 1 0)     (0 0 1)                       1:2       41.4  +2.28 -2.59
Si         (1 1 0)     (0 0 1)                       1:2       41.8  +2.69 -2.20
GaP        (1 1 0)     (0 0 1)                       1:2       41.8  +2.78 -2.12
MgO        (1 1 1)     (0 0 1)                      2:11       83.5  +1.51 -1.12
AlN        (0 0 0 1)   (0 0 1)                      2:10       83.3  +1.77 -1.59
LaAlO3     (0 1 -1 2)  (0 1 1)                       1:3       85.8  +2.16 +0.24
substrates that match: 7 of 29, the first 6 shown
```

```
S61: P1, a b c 5.294 7.850 14.944, angles 80.6 89.0 87.8, from DFT
substrate  face        film plane  cells, film:substrate  area (Å²)  film's strains (%)
MgO        (1 1 1)     (0 0 1)                      2:11       83.5  +1.11 -0.58
AlN        (0 0 0 1)   (0 1 1)                      1:10       83.3  +1.48 -1.31
LaAlO3     (0 1 -1 2)  (0 1 1)                       1:3       85.8  +2.04 +1.05
SiC        (0 0 0 1)   (0 1 1)                      1:10       81.8  +0.59 -2.18
Au         (1 1 1)     (0 0 1)                      2:11       80.2  -0.91 -2.56
CaF2       (1 1 0)     (0 1 1)                       1:4       82.9  +2.25 -2.56
substrates that match: 8 of 29, the first 6 shown
```

Those substrates' conventional cells, in Å, as relaxed in r²SCAN+rVV10:
```
MgO      Fm-3m     4.187 4.187 4.187
Au       Fm-3m     4.103 4.103 4.103
LiF      Fm-3m     3.977 3.977 3.977
Pt       Fm-3m     3.929 3.929 3.929
GaP      F-43m     5.439 5.439 5.439
Si       Fd-3m     5.434 5.434 5.434
CaF2     Fm-3m     5.413 5.413 5.413
KTaO3    Pm-3m     3.982 3.982 3.982
SrTiO3   Pm-3m     3.897 3.897 3.897
ZnO      P6_3mc    3.231 3.231 5.201
NaCl     Fm-3m     5.551 5.551 5.551
BaF2     Fm-3m     6.166 6.166 6.166
AlN      P6_3mc    3.101 3.101 4.969
SiC      P6_3mc    3.074 3.074 10.063
KBr      Fm-3m     6.537 6.537 6.537
CdTe     F-43m     6.523 6.523 6.523
MgF2     P4_2/mnm  4.595 4.595 3.030
TiO2     P4_2/mnm  4.583 4.583 2.951
LaAlO3   R-3c      5.351 5.351 13.075
```
